# Infrared spectrum and reflectivity: Cr2SnCl10, polymorph S2

The nominal charges in Cr2SnCl10 are Cr +3, Sn +4 and Cl -1.

## The lines

A vibration absorbs infrared light if it moves charge. Its dipole p is the sum over the atoms of the Born charge times the mass-weighted eigenvector over the root of the mass. The modes are from r²SCAN+rVV10 with a Hubbard U of 3.54 eV on Cr and the Born charges from HSE06, both in our DFT code. A line's strength, averaged over directions, is 974.88 |p|² in km/mol of cells, with p in e/√amu. For the strongest, at 322 cm⁻¹ (Au), that is 974.88 × 2.33080 = 2272.2 km/mol, or 568.1 for each of the cell's 4 formula units.

The log of the vibrations tells of the spins and the U.

| cm⁻¹ | µm | Symmetry | Strength (km/mol per formula unit) | Share of all (%) | Share along x, y, z (%) | Kinetic energy and motion |
| --- | --- | --- | --- | --- | --- | --- |
| 12.8 | 782.7 | Bu (⊥ b) | 0.0094 | 0.0 | 90 0 10 | Cl 78%, Sn 17% |
| 18.8 | 533.0 | Au (∥ b) | 0.0456 | 0.0 | 0 100 0 | Cl 79%, Sn 16% |
| 19.6 | 510.0 | Au (∥ b) | 0.0136 | 0.0 | 0 100 0 | Cl 73%, Sn 18% |
| 22.2 | 451.3 | Bu (⊥ b) | 0.0136 | 0.0 | 67 0 33 | Cl 69%, Sn 21% |
| 28.3 | 353.7 | Au (∥ b) | 0.0017 | 0.0 | 0 100 0 | Cl 63%, Sn 36% |
| 31.6 | 317.0 | Au (∥ b) | 0.0382 | 0.0 | 0 100 0 | Cl 77%, Sn 23% |
| 33.3 | 300.0 | Bu (⊥ b) | 0.0569 | 0.0 | 60 0 40 | Cl 71%, Sn 29% |
| 42.8 | 233.4 | Au (∥ b) | 0.0328 | 0.0 | 0 100 0 | Cl 80%, Sn 20% |
| 43.8 | 228.2 | Bu (⊥ b) | 0.141 | 0.0 | 1 0 99 | Cl 85% |
| 44.8 | 223.0 | Bu (⊥ b) | 0.0086 | 0.0 | 43 0 57 | Cl 97% |
| 46.9 | 213.2 | Au (∥ b) | 0.103 | 0.0 | 0 100 0 | Cl 90% |
| 53.5 | 186.9 | Bu (⊥ b) | 0.239 | 0.0 | 100 0 0 | Cl 69%, Sn 20% |
| 60.0 | 166.7 | Au (∥ b) | 0.0003 | 0.0 | 0 100 0 | Cl 75%, Cr 24% |
| 73.5 | 136.0 | Bu (⊥ b) | 0.0638 | 0.0 | 46 0 54 | Cl 80%, Cr 19% |
| 78.2 | 127.9 | Bu (⊥ b) | 0.0167 | 0.0 | 12 0 88 | Cl 81%, Cr 18% |
| 93.4 | 107.1 | Bu (⊥ b) | 0.224 | 0.0 | 18 0 82 | Cl 76%, Cr 24% |
| 94.8 | 105.4 | Bu (⊥ b) | 0.200 | 0.0 | 40 0 60 | Cl 90% |
| 97.7 | 102.4 | Au (∥ b) | 0.0024 | 0.0 | 0 100 0 | Cl 91% |
| 99.4 | 100.6 | Bu (⊥ b) | 1.47 | 0.1 | 1 0 99 | Cl 98% |
| 99.9 | 100.1 | Au (∥ b) | 0.182 | 0.0 | 0 100 0 | Cl 87% |
| 102.0 | 98.0 | Au (∥ b) | 0.141 | 0.0 | 0 100 0 | Cl 98% |
| 111.9 | 89.4 | Au (∥ b) | 14.0 | 0.8 | 0 100 0 | Cl 79%, Sn 19% |
| 114.9 | 87.0 | Bu (⊥ b) | 19.8 | 1.1 | 28 0 72 | Cl 75%, Sn 25% |
| 115.2 | 86.8 | Au (∥ b) | 1.12 | 0.1 | 0 100 0 | Cl 81% |
| 115.9 | 86.3 | Au (∥ b) | 8.10 | 0.5 | 0 100 0 | Cl 80%, Sn 19% |
| 120.6 | 82.9 | Au (∥ b) | 0.276 | 0.0 | 0 100 0 | Cl 78%, Sn 22% |
| 121.1 | 82.6 | Bu (⊥ b) | 25.4 | 1.4 | 84 0 16 | Cl 76%, Sn 24% |
| 124.9 | 80.1 | Bu (⊥ b) | 0.943 | 0.1 | 84 0 16 | Cl 92% |
| 127.7 | 78.3 | Bu (⊥ b) | 2.24 | 0.1 | 96 0 4 | Cl 82%, Sn 17% |
| 135.4 | 73.9 | Bu (⊥ b) | 0.0763 | 0.0 | 79 0 21 | Cl 95% |
| 138.9 | 72.0 | Au (∥ b) | 0.0111 | 0.0 | 0 100 0 | Cl 84%, Cr 16% |
| 139.6 | 71.6 | Bu (⊥ b) | 0.297 | 0.0 | 100 0 0 | Cl 87% |
| 141.3 | 70.8 | Bu (⊥ b) | 0.452 | 0.0 | 100 0 0 | Cl 72%, Cr 28% |
| 142.3 | 70.3 | Bu (⊥ b) | 0.0032 | 0.0 | 95 0 5 | Cl 65%, Cr 34% |
| 143.2 | 69.8 | Au (∥ b) | 0.0424 | 0.0 | 0 100 0 | Cl 91% |
| 145.4 | 68.8 | Au (∥ b) | 0.0002 | 0.0 | 0 100 0 | Cl 89% |
| 150.4 | 66.5 | Au (∥ b) | 0.0439 | 0.0 | 0 100 0 | Cl 75%, Cr 25% |
| 167.9 | 59.6 | Bu (⊥ b) | 2.66 | 0.1 | 3 0 97 | Cl 92% |
| 169.0 | 59.2 | Au (∥ b) | 2.14 | 0.1 | 0 100 0 | Cl 92% |
| 179.3 | 55.8 | Au (∥ b) | 0.0153 | 0.0 | 0 100 0 | Cl 85%, Cr 15% |
| 195.2 | 51.2 | Bu (⊥ b) | 0.0356 | 0.0 | 84 0 16 | Cl 71%, Cr 29% |
| 195.4 | 51.2 | Au (∥ b) | 0.0028 | 0.0 | 0 100 0 | Cl 71%, Cr 29% |
| 210.2 | 47.6 | Bu (⊥ b) | 0.0078 | 0.0 | 24 0 76 | Cl 68%, Cr 32% |
| 239.3 | 41.8 | Bu (⊥ b) | 0.195 | 0.0 | 14 0 86 | Cl 100%; stretches Cr–Cl |
| 242.7 | 41.2 | Au (∥ b) | 0.309 | 0.0 | 0 100 0 | Cl 99%; stretches Cr–Cl |
| 251.3 | 39.8 | Au (∥ b) | 1.20 | 0.1 | 0 100 0 | Cl 99%; stretches Cr–Cl |
| 255.1 | 39.2 | Bu (⊥ b) | 14.7 | 0.8 | 7 0 93 | Cl 99%; stretches Cr–Cl |
| 255.1 | 39.2 | Au (∥ b) | 36.7 | 2.1 | 0 100 0 | Cl 100%; stretches Cr–Cl |
| 255.7 | 39.1 | Bu (⊥ b) | 20.0 | 1.1 | 6 0 94 | Cl 99%; stretches Cr–Cl |
| 260.4 | 38.4 | Bu (⊥ b) | 1.89 | 0.1 | 6 0 94 | Cl 97%; stretches Cr–Cl |
| 266.5 | 37.5 | Au (∥ b) | 0.282 | 0.0 | 0 100 0 | Cl 98%; stretches Cr–Cl |
| 286.6 | 34.9 | Au (∥ b) | 0.111 | 0.0 | 0 100 0 | Cl 100%; stretches Cr–Cl |
| 288.2 | 34.7 | Au (∥ b) | 0.0749 | 0.0 | 0 100 0 | Cl 100%; stretches Cr–Cl |
| 292.4 | 34.2 | Bu (⊥ b) | 0.398 | 0.0 | 19 0 81 | Cl 100%; stretches Cr–Cl |
| 293.2 | 34.1 | Au (∥ b) | 0.0019 | 0.0 | 0 100 0 | Cl 100%; stretches Cr–Cl |
| 305.9 | 32.7 | Bu (⊥ b) | 5.30 | 0.3 | 11 0 89 | Cr 54%, Cl 46%; stretches Cr–Cl |
| 321.6 | 31.1 | Bu (⊥ b) | 453 | 25.4 | 6 0 94 | Cr 58%, Cl 42%; stretches Cr–Cl |
| 322.2 | 31.0 | Au (∥ b) | 568 | 31.8 | 0 100 0 | Cr 59%, Cl 41%; stretches Cr–Cl |
| 323.1 | 30.9 | Bu (⊥ b) | 88.1 | 4.9 | 8 0 92 | Cr 54%, Cl 46%; stretches Cr–Cl |
| 325.5 | 30.7 | Bu (⊥ b) | 39.3 | 2.2 | 6 0 94 | Cr 51%, Cl 49%; stretches Cr–Cl |
| 336.6 | 29.7 | Au (∥ b) | 2.64 | 0.1 | 0 100 0 | Cr 55%, Cl 45%; stretches Cr–Cl |
| 340.9 | 29.3 | Au (∥ b) | 4.14 | 0.2 | 0 100 0 | Cr 56%, Cl 44%; stretches Cr–Cl |
| 356.6 | 28.0 | Au (∥ b) | 0.504 | 0.0 | 0 100 0 | Cl 99%; stretches Sn–Cl |
| 357.8 | 27.9 | Bu (⊥ b) | 2.52 | 0.1 | 76 0 24 | Cl 98%; stretches Sn–Cl |
| 360.2 | 27.8 | Bu (⊥ b) | 1.69 | 0.1 | 6 0 94 | Cr 61%, Cl 39%; stretches Cr–Cl |
| 366.2 | 27.3 | Bu (⊥ b) | 4.01 | 0.2 | 7 0 93 | Cr 63%, Cl 37%; stretches Cr–Cl |
| 368.1 | 27.2 | Au (∥ b) | 0.0851 | 0.0 | 0 100 0 | Cr 62%, Cl 38%; stretches Cr–Cl |
| 370.2 | 27.0 | Au (∥ b) | 2.82 | 0.2 | 0 100 0 | Cr 60%, Cl 39%; stretches Cr–Cl |
| 383.8 | 26.1 | Au (∥ b) | 60.8 | 3.4 | 0 100 0 | Cl 73%, Sn 25%; stretches Sn–Cl |
| 386.3 | 25.9 | Bu (⊥ b) | 197 | 11.0 | 98 0 2 | Cl 55%, Cr 32%; stretches Cr–Cl and Sn–Cl |
| 387.7 | 25.8 | Bu (⊥ b) | 131 | 7.3 | 22 0 78 | Cl 66%, Sn 21%; stretches Sn–Cl |
| 390.3 | 25.6 | Au (∥ b) | 36.5 | 2.0 | 0 100 0 | Cl 74%, Sn 26%; stretches Sn–Cl |
| 392.5 | 25.5 | Bu (⊥ b) | 4.53 | 0.3 | 24 0 76 | Cl 71%, Sn 28%; stretches Sn–Cl |
| 396.6 | 25.2 | Au (∥ b) | 6.39 | 0.4 | 0 100 0 | Cl 73%, Sn 26%; stretches Sn–Cl |
| 405.4 | 24.7 | Bu (⊥ b) | 21.5 | 1.2 | 96 0 4 | Cl 64%, Sn 20%, Cr 16%; stretches Sn–Cl |

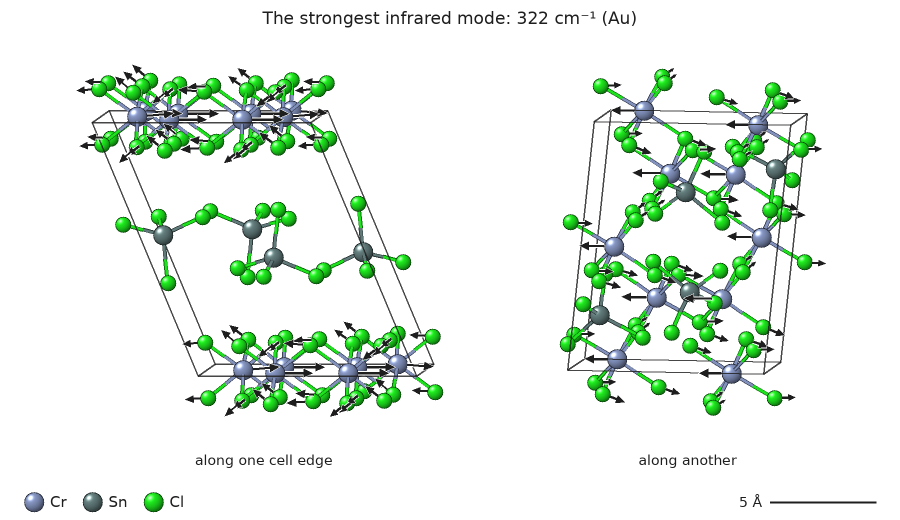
The strongest infrared mode of polymorph S2 of Cr2SnCl10, at 322 cm⁻¹ (Au). Its kinetic energy and motion: Cr 59%, Cl 41%; stretches Cr–Cl. The arrows give the atoms' displacements, much enlarged and seen along two edges of the cell. Those under 15% of the largest are left out.

## The spectrum

A line's oscillator tensor is S(αβ) = 4π(e²/4πε₀) p(α) p(β)/V, with e²/4πε₀ = 14.400 eV Å and V = 1467.99 Å³, times 521.47² to put it in cm⁻². With ε∞, from the permittivity's run, in the last row:

| cm⁻¹ | S xx | yy | zz | yz | xz | xy |
| --- | --- | --- | --- | --- | --- | --- |
| 12.8 | 1 | 0 | 0 | 0 | 0 | 0 |
| 18.8 | 0 | 6 | 0 | 0 | 0 | 0 |
| 19.6 | 0 | 2 | 0 | 0 | 0 | 0 |
| 22.2 | 1 | 0 | 1 | 0 | -1 | 0 |
| 28.3 | 0 | 0 | 0 | 0 | 0 | 0 |
| 31.6 | 0 | 5 | 0 | 0 | 0 | 0 |
| 33.3 | 5 | 0 | 3 | 0 | -4 | 0 |
| 42.8 | 0 | 5 | 0 | 0 | 0 | 0 |
| 43.8 | 0 | 0 | 19 | 0 | -2 | 0 |
| 44.8 | 1 | 0 | 1 | 0 | -1 | 0 |
| 46.9 | 0 | 14 | 0 | 0 | 0 | 0 |
| 53.5 | 33 | 0 | 0 | 0 | -1 | 0 |
| 60.0 | 0 | 0 | 0 | 0 | 0 | 0 |
| 73.5 | 4 | 0 | 5 | 0 | 4 | 0 |
| 78.2 | 0 | 0 | 2 | 0 | -1 | 0 |
| 93.4 | 5 | 0 | 25 | 0 | 12 | 0 |
| 94.8 | 11 | 0 | 16 | 0 | -14 | 0 |
| 97.7 | 0 | 0 | 0 | 0 | 0 | 0 |
| 99.4 | 2 | 0 | 200 | 0 | -18 | 0 |
| 99.9 | 0 | 25 | 0 | 0 | 0 | 0 |
| 102.0 | 0 | 19 | 0 | 0 | 0 | 0 |
| 111.9 | 0 | 1920 | 0 | 0 | 0 | 0 |
| 114.9 | 760 | 0 | 1965 | 0 | -1222 | 0 |
| 115.2 | 0 | 154 | 0 | 0 | 0 | 0 |
| 115.9 | 0 | 1114 | 0 | 0 | 0 | 0 |
| 120.6 | 0 | 38 | 0 | 0 | 0 | 0 |
| 121.1 | 2942 | 0 | 553 | 0 | 1276 | 0 |
| 124.9 | 108 | 0 | 21 | 0 | 48 | 0 |
| 127.7 | 296 | 0 | 11 | 0 | -58 | 0 |
| 135.4 | 8 | 0 | 2 | 0 | -4 | 0 |
| 138.9 | 0 | 2 | 0 | 0 | 0 | 0 |
| 139.6 | 41 | 0 | 0 | 0 | -1 | 0 |
| 141.3 | 62 | 0 | 0 | 0 | -1 | 0 |
| 142.3 | 0 | 0 | 0 | 0 | 0 | 0 |
| 143.2 | 0 | 6 | 0 | 0 | 0 | 0 |
| 145.4 | 0 | 0 | 0 | 0 | 0 | 0 |
| 150.4 | 0 | 6 | 0 | 0 | 0 | 0 |
| 167.9 | 9 | 0 | 357 | 0 | -57 | 0 |
| 169.0 | 0 | 295 | 0 | 0 | 0 | 0 |
| 179.3 | 0 | 2 | 0 | 0 | 0 | 0 |
| 195.2 | 4 | 0 | 1 | 0 | 2 | 0 |
| 195.4 | 0 | 0 | 0 | 0 | 0 | 0 |
| 210.2 | 0 | 0 | 1 | 0 | 0 | 0 |
| 239.3 | 4 | 0 | 23 | 0 | -9 | 0 |
| 242.7 | 0 | 43 | 0 | 0 | 0 | 0 |
| 251.3 | 0 | 165 | 0 | 0 | 0 | 0 |
| 255.1 | 134 | 0 | 1887 | 0 | -503 | 0 |
| 255.1 | 0 | 5054 | 0 | 0 | 0 | 0 |
| 255.7 | 156 | 0 | 2594 | 0 | -636 | 0 |
| 260.4 | 17 | 0 | 243 | 0 | -64 | 0 |
| 266.5 | 0 | 39 | 0 | 0 | 0 | 0 |
| 286.6 | 0 | 15 | 0 | 0 | 0 | 0 |
| 288.2 | 0 | 10 | 0 | 0 | 0 | 0 |
| 292.4 | 11 | 0 | 44 | 0 | -22 | 0 |
| 293.2 | 0 | 0 | 0 | 0 | 0 | 0 |
| 305.9 | 82 | 0 | 648 | 0 | -230 | 0 |
| 321.6 | 3772 | 0 | 58509 | 0 | -14856 | 0 |
| 322.2 | 0 | 78128 | 0 | 0 | 0 | 0 |
| 323.1 | 926 | 0 | 11196 | 0 | -3220 | 0 |
| 325.5 | 343 | 0 | 5066 | 0 | -1318 | 0 |
| 336.6 | 0 | 362 | 0 | 0 | 0 | 0 |
| 340.9 | 0 | 570 | 0 | 0 | 0 | 0 |
| 356.6 | 0 | 69 | 0 | 0 | 0 | 0 |
| 357.8 | 265 | 0 | 82 | 0 | 147 | 0 |
| 360.2 | 15 | 0 | 218 | 0 | 57 | 0 |
| 366.2 | 41 | 0 | 510 | 0 | 145 | 0 |
| 368.1 | 0 | 12 | 0 | 0 | 0 | 0 |
| 370.2 | 0 | 388 | 0 | 0 | 0 | 0 |
| 383.8 | 0 | 8359 | 0 | 0 | 0 | 0 |
| 386.3 | 26443 | 0 | 584 | 0 | -3930 | 0 |
| 387.7 | 3912 | 0 | 14073 | 0 | 7420 | 0 |
| 390.3 | 0 | 5026 | 0 | 0 | 0 | 0 |
| 392.5 | 151 | 0 | 472 | 0 | -267 | 0 |
| 396.6 | 0 | 879 | 0 | 0 | 0 | 0 |
| 405.4 | 2842 | 0 | 122 | 0 | 588 | 0 |
| ε∞ | 2.689 | 3.116 | 3.102 | 0.000 | -0.121 | 0.000 |

Each line is a damped oscillator, which adds S/(ω₀² − ω² − iγω) to ε∞. A harmonic calculation gives no γ, so for drawing and tabulating the curves it is set to 3 cm⁻¹ plus 2% of ω₀, which is a setting and not a result. The peaks' heights rest on that, and their areas don't. With the complex index N = √ε, the reflectivity at normal incidence is |(N − 1)/(N + 1)|² and the absorption coefficient is 4πω Im N, with ω in cm⁻¹. Where a line is strong enough for its longitudinal frequency to lie well above it compared with the damping, the real part of the permittivity along its polarisation is negative over much of the range between the two, so light of that polarisation is strongly reflected there (a reststrahlen band), with a peak reflectivity that depends on the assumed damping. The permittivity has off-diagonal entries, which mix the polarisations, so these curves from its diagonal are approximate.

| cm⁻¹ | ε xx (real, imaginary) | ε yy (real, imaginary) | ε zz (real, imaginary) | Reflectivity along x, y, z (%) | Mean absorption (cm⁻¹) |
| --- | --- | --- | --- | --- | --- |
| 5 | 3.29, 0.00 | 4.36, 0.00 | 4.25, 0.00 | 8.4 12.4 12.0 | 0.0290 |
| 10 | 3.30, 0.01 | 4.37, 0.01 | 4.26, 0.00 | 8.4 12.5 12.1 | 0.205 |
| 15 | 3.28, 0.01 | 4.40, 0.02 | 4.26, 0.00 | 8.3 12.6 12.1 | 0.654 |
| 20 | 3.29, 0.01 | 4.31, 0.09 | 4.27, 0.01 | 8.4 12.2 12.1 | 2.33 |
| 25 | 3.29, 0.01 | 4.34, 0.02 | 4.27, 0.01 | 8.4 12.3 12.1 | 1.01 |
| 30 | 3.31, 0.02 | 4.37, 0.04 | 4.29, 0.01 | 8.5 12.5 12.2 | 2.14 |
| 35 | 3.29, 0.03 | 4.36, 0.02 | 4.29, 0.03 | 8.4 12.4 12.2 | 2.84 |
| 40 | 3.32, 0.01 | 4.40, 0.03 | 4.33, 0.03 | 8.5 12.5 12.3 | 3.04 |
| 45 | 3.34, 0.02 | 4.41, 0.06 | 4.25, 0.10 | 8.6 12.6 12.0 | 8.31 |
| 50 | 3.39, 0.05 | 4.36, 0.04 | 4.28, 0.02 | 8.8 12.4 12.1 | 5.75 |
| 55 | 3.27, 0.11 | 4.41, 0.02 | 4.32, 0.02 | 8.3 12.6 12.3 | 8.97 |
| 60 | 3.32, 0.03 | 4.44, 0.02 | 4.35, 0.02 | 8.5 12.7 12.4 | 4.17 |
| 65 | 3.37, 0.02 | 4.48, 0.02 | 4.38, 0.02 | 8.7 12.8 12.5 | 4.42 |
| 70 | 3.41, 0.03 | 4.52, 0.03 | 4.42, 0.03 | 8.8 13.0 12.6 | 5.86 |
| 75 | 3.44, 0.03 | 4.57, 0.03 | 4.45, 0.04 | 9.0 13.2 12.7 | 8.45 |
| 80 | 3.49, 0.03 | 4.64, 0.04 | 4.51, 0.04 | 9.2 13.4 12.9 | 9.79 |
| 85 | 3.56, 0.04 | 4.72, 0.06 | 4.59, 0.06 | 9.4 13.7 13.2 | 13.4 |
| 90 | 3.65, 0.06 | 4.84, 0.08 | 4.72, 0.11 | 9.8 14.1 13.7 | 22.4 |
| 95 | 3.74, 0.11 | 5.03, 0.14 | 4.83, 0.25 | 10.1 14.7 14.1 | 45.9 |
| 100 | 3.90, 0.13 | 5.29, 0.29 | 4.72, 0.52 | 10.8 15.6 13.8 | 90.1 |
| 105 | 4.19, 0.22 | 5.79, 0.57 | 4.98, 0.32 | 11.8 17.2 14.6 | 108 |
| 110 | 4.72, 0.56 | 6.59, 2.56 | 5.66, 0.82 | 13.9 21.4 17.0 | 364 |
| 115 | 4.82, 2.03 | 3.23, 3.26 | 4.33, 3.39 | 16.3 17.1 18.9 | 983 |
| 120 | 4.31, 4.23 | 2.41, 0.97 | 3.17, 1.44 | 21.5 6.4 10.3 | 819 |
| 125 | 0.90, 1.91 | 3.10, 0.32 | 3.03, 0.54 | 11.8 7.7 7.7 | 536 |
| 130 | 1.38, 0.71 | 3.47, 0.16 | 3.43, 0.20 | 2.6 9.1 9.0 | 213 |
| 135 | 1.95, 0.29 | 3.69, 0.10 | 3.67, 0.11 | 3.0 10.0 9.9 | 90.8 |
| 140 | 2.22, 0.25 | 3.84, 0.08 | 3.82, 0.08 | 4.0 10.5 10.4 | 72.8 |
| 145 | 2.32, 0.13 | 3.94, 0.07 | 3.93, 0.06 | 4.4 10.9 10.9 | 45.3 |
| 150 | 2.47, 0.07 | 4.03, 0.07 | 4.03, 0.06 | 5.0 11.2 11.2 | 33.4 |
| 155 | 2.57, 0.05 | 4.12, 0.06 | 4.11, 0.06 | 5.4 11.5 11.5 | 29.8 |
| 160 | 2.64, 0.04 | 4.21, 0.07 | 4.21, 0.09 | 5.7 11.9 11.9 | 34.4 |
| 165 | 2.70, 0.04 | 4.31, 0.15 | 4.31, 0.23 | 5.9 12.3 12.3 | 69.6 |
| 170 | 2.74, 0.03 | 4.16, 0.29 | 4.04, 0.27 | 6.1 11.8 11.3 | 105 |
| 175 | 2.78, 0.02 | 4.18, 0.10 | 4.12, 0.09 | 6.3 11.8 11.6 | 40.9 |
| 180 | 2.81, 0.02 | 4.27, 0.07 | 4.22, 0.06 | 6.4 12.1 11.9 | 28.4 |
| 185 | 2.84, 0.02 | 4.34, 0.06 | 4.29, 0.05 | 6.5 12.4 12.2 | 25.2 |
| 190 | 2.87, 0.02 | 4.41, 0.06 | 4.36, 0.05 | 6.6 12.6 12.4 | 25.0 |
| 195 | 2.90, 0.02 | 4.48, 0.06 | 4.42, 0.05 | 6.7 12.8 12.6 | 26.5 |
| 200 | 2.92, 0.02 | 4.55, 0.06 | 4.49, 0.06 | 6.8 13.1 12.9 | 27.6 |
| 205 | 2.94, 0.02 | 4.62, 0.07 | 4.56, 0.06 | 6.9 13.3 13.1 | 29.9 |
| 210 | 2.96, 0.02 | 4.70, 0.07 | 4.63, 0.07 | 7.0 13.6 13.4 | 33.2 |
| 215 | 2.98, 0.02 | 4.79, 0.08 | 4.71, 0.08 | 7.1 13.9 13.6 | 37.4 |
| 220 | 3.00, 0.02 | 4.89, 0.09 | 4.81, 0.09 | 7.2 14.2 14.0 | 43.1 |
| 225 | 3.03, 0.02 | 5.01, 0.11 | 4.91, 0.10 | 7.3 14.6 14.3 | 51.1 |
| 230 | 3.05, 0.02 | 5.15, 0.14 | 5.04, 0.13 | 7.4 15.1 14.7 | 63.0 |
| 235 | 3.07, 0.02 | 5.33, 0.19 | 5.21, 0.17 | 7.5 15.7 15.3 | 82.9 |
| 240 | 3.10, 0.03 | 5.57, 0.28 | 5.41, 0.24 | 7.6 16.4 15.9 | 121 |
| 245 | 3.14, 0.04 | 5.90, 0.48 | 5.71, 0.40 | 7.7 17.5 16.9 | 198 |
| 250 | 3.18, 0.07 | 6.34, 1.14 | 6.14, 0.91 | 7.9 19.1 18.4 | 450 |
| 255 | 3.15, 0.16 | 5.29, 2.62 | 5.47, 2.30 | 7.8 18.7 18.4 | 1156 |
| 260 | 3.09, 0.09 | 4.19, 1.17 | 4.28, 1.22 | 7.6 12.8 13.2 | 655 |
| 265 | 3.13, 0.05 | 4.72, 0.56 | 4.68, 0.56 | 7.7 13.8 13.7 | 301 |
| 270 | 3.18, 0.04 | 5.15, 0.40 | 5.12, 0.39 | 7.9 15.2 15.1 | 210 |
| 275 | 3.22, 0.04 | 5.55, 0.37 | 5.50, 0.36 | 8.1 16.4 16.2 | 192 |
| 280 | 3.27, 0.05 | 5.95, 0.40 | 5.89, 0.39 | 8.3 17.6 17.4 | 204 |
| 285 | 3.32, 0.05 | 6.40, 0.47 | 6.33, 0.46 | 8.5 18.9 18.7 | 239 |
| 290 | 3.38, 0.07 | 6.93, 0.60 | 6.87, 0.60 | 8.7 20.3 20.1 | 299 |
| 295 | 3.45, 0.09 | 7.62, 0.80 | 7.54, 0.82 | 9.0 22.1 21.9 | 390 |
| 300 | 3.54, 0.12 | 8.57, 1.15 | 8.48, 1.21 | 9.4 24.4 24.2 | 547 |
| 305 | 3.66, 0.18 | 9.94, 1.84 | 9.75, 2.03 | 9.8 27.4 27.2 | 846 |
| 310 | 3.81, 0.28 | 12.08, 3.40 | 11.67, 3.49 | 10.5 31.8 31.2 | 1379 |
| 315 | 4.05, 0.58 | 15.26, 7.82 | 14.71, 7.92 | 11.6 38.5 38.2 | 2788 |
| 320 | 3.90, 1.44 | 13.23, 21.27 | 11.51, 20.81 | 12.5 49.7 49.4 | 7060 |
| 325 | 2.71, 1.24 | -7.77, 18.94 | -6.88, 17.31 | 8.2 62.0 60.4 | 10478 |
| 330 | 2.73, 0.52 | -7.72, 6.95 | -7.23, 6.64 | 6.5 66.3 65.2 | 8412 |
| 335 | 3.00, 0.29 | -4.65, 3.28 | -4.38, 2.98 | 7.3 64.5 64.6 | 6394 |
| 340 | 3.21, 0.22 | -2.78, 1.98 | -2.45, 1.67 | 8.1 59.4 59.3 | 4936 |
| 345 | 3.40, 0.21 | -1.57, 1.25 | -1.19, 1.08 | 8.9 52.5 48.0 | 3720 |
| 350 | 3.60, 0.23 | -0.61, 0.86 | -0.29, 0.79 | 9.6 37.2 27.3 | 2533 |
| 355 | 3.80, 0.31 | 0.11, 0.68 | 0.40, 0.67 | 10.5 14.3 7.4 | 1561 |
| 360 | 4.00, 0.40 | 0.69, 0.59 | 0.91, 0.65 | 11.2 3.2 2.5 | 1126 |
| 365 | 4.32, 0.50 | 1.22, 0.59 | 1.32, 0.66 | 12.5 1.9 2.3 | 1007 |
| 370 | 4.79, 0.76 | 1.68, 0.72 | 1.71, 0.65 | 14.2 3.3 3.1 | 1066 |
| 375 | 5.48, 1.37 | 2.18, 0.96 | 2.24, 0.79 | 17.0 5.7 5.3 | 1368 |
| 380 | 6.30, 3.06 | 2.57, 1.84 | 2.85, 1.38 | 21.6 10.3 9.1 | 2446 |
| 385 | 4.55, 6.88 | 1.46, 2.75 | 2.74, 3.05 | 29.3 15.2 15.9 | 4987 |
| 390 | -0.53, 5.19 | 0.54, 2.27 | 0.20, 3.15 | 34.0 16.4 23.2 | 6304 |
| 395 | -0.44, 2.25 | 0.19, 1.35 | -0.12, 1.42 | 26.2 14.5 20.0 | 4653 |
| 400 | 0.40, 1.34 | 0.43, 0.72 | 0.37, 0.70 | 11.7 7.1 8.0 | 2713 |
| 405 | 0.69, 1.21 | 0.77, 0.41 | 0.76, 0.43 | 7.9 1.6 1.8 | 1795 |
| 410 | 0.72, 0.74 | 1.05, 0.27 | 1.03, 0.29 | 4.1 0.4 0.5 | 1147 |
| 415 | 1.02, 0.41 | 1.26, 0.20 | 1.24, 0.21 | 1.0 0.5 0.5 | 664 |
| 420 | 1.28, 0.27 | 1.42, 0.15 | 1.41, 0.16 | 0.7 0.9 0.9 | 440 |
| 425 | 1.47, 0.19 | 1.55, 0.13 | 1.55, 0.13 | 1.1 1.3 1.3 | 322 |
| 430 | 1.62, 0.14 | 1.67, 0.10 | 1.67, 0.11 | 1.5 1.6 1.7 | 251 |
| 435 | 1.73, 0.11 | 1.76, 0.09 | 1.76, 0.09 | 1.9 2.0 2.0 | 203 |
| 440 | 1.82, 0.09 | 1.84, 0.08 | 1.85, 0.08 | 2.3 2.3 2.3 | 170 |
| 445 | 1.90, 0.08 | 1.92, 0.07 | 1.92, 0.07 | 2.6 2.6 2.6 | 145 |
| 450 | 1.97, 0.06 | 1.98, 0.06 | 1.99, 0.06 | 2.8 2.9 2.9 | 125 |
| 455 | 2.02, 0.05 | 2.04, 0.05 | 2.05, 0.06 | 3.0 3.1 3.1 | 110 |
| 460 | 2.07, 0.05 | 2.09, 0.05 | 2.10, 0.05 | 3.2 3.3 3.4 | 98.0 |
| 465 | 2.11, 0.04 | 2.14, 0.05 | 2.15, 0.05 | 3.4 3.5 3.6 | 87.9 |
| 470 | 2.15, 0.04 | 2.18, 0.04 | 2.19, 0.04 | 3.6 3.7 3.7 | 79.5 |
| 475 | 2.18, 0.03 | 2.22, 0.04 | 2.23, 0.04 | 3.7 3.9 3.9 | 72.4 |

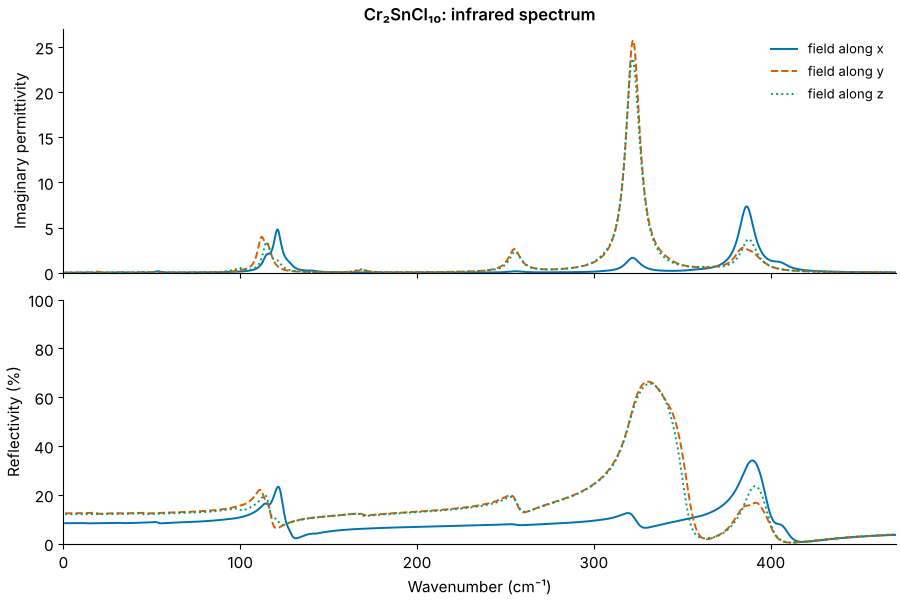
The imaginary permittivity (top) and the reflectivity at normal incidence (bottom) of polymorph S2 of Cr2SnCl10, for light polarised along each Cartesian axis. Each line has an assumed width of 3 cm⁻¹ plus 2% of its frequency.

Without damping, the widest bands of negative permittivity are 387–399 cm⁻¹ along x; 322–340 cm⁻¹ along y; 326–352 cm⁻¹ along z. The widest bands were found on a grid that stops at some weak modes' narrow breaks and steps over others; with no break under 0.5 cm⁻¹ ending one, the widest is 322–354 cm⁻¹ along y; only bands with an end that moves by over 3% are named, and only for this ordering.

## Error bars

The whole strength is 1786 ± 1 km/mol per formula unit. Worked out again, it changes by 0.2 with the field's response from the other k-mesh.

The error bars are numerical, and rounded up. They leave out the functional's own error, which is usually the larger, and all effects of temperature.

## Limits

Widths are assumed. Overtones, combinations, free carriers and the shifts that a powder's grains cause are left out.
